# Isotope shifts of the vibrations: GeRh8Au3, polymorph S1

GeRh8Au3 is treated as an alloy, with no charges.

The modes are from r²SCAN+rVV10, in our DFT code. The log of the vibrations tells of the occupations.

Changing an isotope changes the masses and leaves the force constants alone, so the shifts show which atoms each line belongs to. The dynamical matrix was built again from the force constants that were calculated for the vibrations at Γ, with each of the elements below in turn given another mass, and modes were paired by the overlap of their eigenvectors. A star marks a pair whose squared overlap is under 0.7, where the new mass mixes neighbouring modes and the shift means little. The masses are physical constants.

| Element | Usual mass (amu) | Substituted mass (amu) |
| --- | --- | --- |
| Ge | 72.630 | 75.921 |

| cm⁻¹ | Symmetry | Ge's share (%), and shift with ⁷⁶Ge (cm⁻¹) |
| --- | --- | --- |
| 12.5 | A″ | 1, 0.00 |
| 12.5 | A′ | 1, 0.00 |
| 14.6 | A″ | 6, -0.02 |
| 14.6 | A′ | 6, -0.02 |
| 25.9 | A″ | 7, -0.04 |
| 25.9 | A′ | 7, -0.04 |
| 28.8 | A″ | 2, -0.01 |
| 28.8 | A′ | 2, -0.01 |
| 31.6 | A′ | 1, -0.01 |
| 32.3 | A′ | 9, -0.06 |
| 39.0 | A″ | 7, -0.06 |
| 39.0 | A′ | 7, -0.06 |
| 42.5 | A″ | 2, -0.02 |
| 42.6 | A′ | 2, -0.02 |
| 50.8 | A″ | 1, -0.02 |
| 50.9 | A′ | 1, -0.02 |
| 52.6 | A″ | 12, -0.15 |
| 52.6 | A′ | 12, -0.15 |
| 54.0 | A″ | 0, 0.00 |
| 54.4 | A′ | 1, -0.01 |
| 57.4 | A″ | 0, 0.00 |
| 60.0 | A′ | 3, -0.04 |
| 62.0 | A″ | 12, -0.17 |
| 62.0 | A′ | 12, -0.16 |
| 62.4 | A′ | 4, -0.06 |
| 62.5 | A″ | 0, 0.00 |
| 67.2 | A′ | 3, -0.05 |
| 74.9 | A″ | 20, -0.34 |
| 75.1 | A′ | 17, -0.31 |
| 76.2 | A″ | 6, -0.09 |
| 76.4 | A′ | 9, -0.13 |
| 80.4 | A′ | 0, 0.00 |
| 89.0 | A′ | 5, -0.10 |
| 89.7 | A′ | 19, -0.39 |
| 89.7 | A″ | 19, -0.39 |
| 93.1 | A′ | 7, -0.16 |
| 97.3 | A″ | 4, -0.09 |
| 97.3 | A′ | 4, -0.09 |
| 110.4 | A′ | 11, -0.27 |
| 114.0 | A″ | 14, -0.46 |
| 114.0 | A′ | 14, -0.46 |
| 115.7 | A′ | 2, -0.05 |
| 119.4 | A′ | 54, -1.35 |
| 119.4 | A″ | 54, -1.35 |
| 125.6 | A′ | 28, -0.85 |
| 125.6 | A″ | 28, -0.85 |
| 127.3 | A′ | 5, -0.16 |
| 129.9 | A″ | 42, -1.21 |
| 129.9 | A′ | 41, -1.21 |
| 130.9 | A″ | 2, -0.04 |
| 130.9 | A′ | 2, -0.04 |
| 131.5 | A′ | 1, -0.04 |
| 134.3 | A′ | 78, -2.25 |
| 134.3 | A″ | 78, -2.26 |
| 135.9 | A″ | 0, 0.00 |
| 141.6 | A′ | 41, -1.38 |
| 142.5 | A″ | 38, -1.17 |
| 142.5 | A′ | 38, -1.17 |
| 145.2 | A′ | 4, -0.08 |
| 145.3 | A″ | 4, -0.08 |
| 146.8 | A″ | 0, 0.00 |
| 150.9 | A′ | 26, -0.84 |
| 151.6 | A′ | 0, 0.00 |
| 151.6 | A″ | 0, 0.00 |
| 155.2 | A′ | 0, -0.04 |
| 155.3 | A″ | 0, -0.03 |
| 155.7 | A′ | 11, -0.32 |
| 155.7 | A″ | 11, -0.33 |
| 157.1 | A′ | 49, -1.67 |
| 159.9 | A′ | 18, -0.64 |
| 160.0 | A″ | 0, 0.00 |
| 161.3 | A″ | 0, -0.01 |
| 161.3 | A′ | 0, -0.01 |
| 161.8 | A′ | 0, 0.00 |
| 161.9 | A″ | 0, 0.00 |
| 164.2 | A″ | 0, 0.00 |
| 167.4 | A″ | 0, -0.01 |
| 167.4 | A′ | 0, -0.01 |
| 168.4 | A″ | 0, 0.00 |
| 168.4 | A′ | 0, 0.00 |
| 171.9 | A″ | 1, -0.03 |
| 171.9 | A′ | 1, -0.03 |
| 172.7 | A″ | 8, -0.30 |
| 172.7 | A′ | 8, -0.30 |
| 173.4 | A′ | 76, -2.91 |
| 174.4 | A″ | 2, -0.05 |
| 174.4 | A′ | 2, -0.05 |
| 175.9 | A′ | 0, -0.01 |
| 175.9 | A″ | 0, -0.01 |
| 176.9 | A′ | 0, 0.00 |
| 176.9 | A″ | 0, 0.00 |
| 178.5 | A′ | 0, 0.00 |
| 178.5 | A″ | 0, 0.00 |
| 180.4 | A′ | 44, -2.47 |
| 182.2 | A″ | 0, 0.00 |
| 182.4 | A′ | 0, 0.00 |
| 182.7 | A′ | 36, -0.74 |
| 185.1 | A″ | 0, 0.00 |
| 185.4 | A′ | 1, -0.02 |
| 185.7 | A″ | 0, -0.01 |
| 185.7 | A′ | 0, -0.01 |
| 186.4 | A″ | 0, 0.00 |
| 187.2 | A′ | 1, -0.02 |
| 188.0 | A″ | 0, 0.00 |
| 188.0 | A′ | 0, 0.00 |
| 189.1 | A′ | 0, 0.00 |
| 189.1 | A″ | 0, 0.00 |
| 189.3 | A′ | 0, 0.00 |
| 191.2 | A′ | 0, -0.01 |
| 191.4 | A″ | 0, 0.00 |
| 191.9 | A″ | 0, 0.00 |
| 193.0 | A′ | 3, -0.10 |
| 194.4 | A″ | 0, -0.01 |
| 194.4 | A′ | 0, -0.01 |
| 197.6 | A″ | 0, 0.00 |
| 200.5 | A″ | 1, -0.02 |
| 200.5 | A′ | 1, -0.02 |
| 202.3 | A′ | 30, -1.25 |
| 204.4 | A′ | 1, -0.05 |
| 206.6 | A″ | 1, -0.06 |
| 206.6 | A′ | 1, -0.06 |
| 215.3 | A′ | 0, -0.02 |
| 215.3 | A″ | 0, -0.02 |
| 219.4 | A′ | 0, -0.02 |
| 221.3 | A″ | 0, 0.00 |
| 221.3 | A′ | 0, 0.00 |
| 225.1 | A″ | 0, 0.00 |
| 225.2 | A′ | 0, 0.00 |
| 228.3 | A′ | 0, -0.01 |
| 230.7 | A″ | 2, -0.10 |
| 230.7 | A′ | 2, -0.10 |
| 231.6 | A′ | 0, 0.00 |
| 236.3 | A′ | 0, -0.02 |
| 238.4 | A′ | 2, -0.15 |
| 238.7 | A′ | 3, -0.10 |
| 241.4 | A′ | 4, -0.22 |
| 241.4 | A″ | 4, -0.22 |
| 246.3 | A′ | 5, -0.25 |
| 246.3 | A″ | 5, -0.25 |
| 250.9 | A′ | 7, -0.35 |
| 257.8 | A′ | 4, -0.22 |

For a small change of mass, or a mode that the element dominates, and unless the mode mixes with a near one of its own symmetry, a shift is close to ω[√(1 − s(1 − m/m′)) − 1], where m and m′ are the two masses and s is the element's share of the kinetic energy. That is exact for a diatomic molecule, and for any mode to first order in the change of mass. For the mode at 173 cm⁻¹ (A′) with ⁷⁶Ge that is 173.4 × [√(1 − 0.765 × 0.0434) − 1] = -2.90 cm⁻¹, against -2.91 from the whole matrix. The shifts are harmonic, and leave out the change of volume and the disorder of a mixture of isotopes.

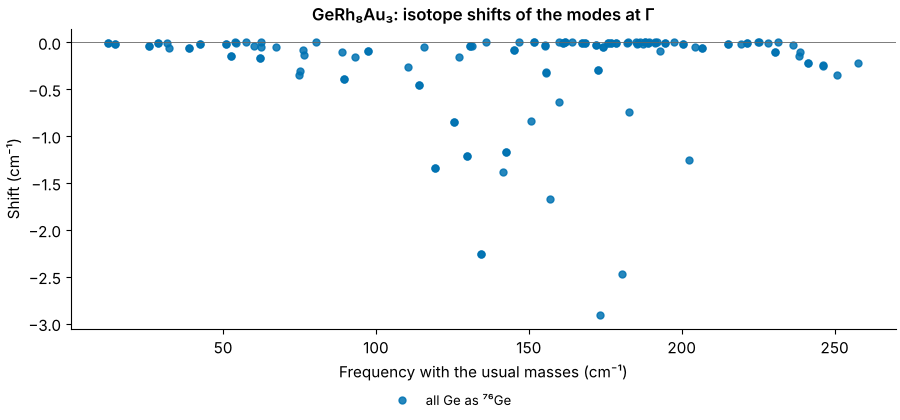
How far each real mode at Γ of polymorph S1 of GeRh8Au3 moves when all atoms of one element are given another isotope's mass.
